# Adsorption of small molecules: Co12PbO19, polymorph S1

The nominal charges in Co12PbO19 are Co +3, Pb +2 and O -2.

## Set-up

The slabs are cut from polymorph S1, as DFT relaxed it. Its indices are those of the surface energies.

The adsorption energy is E = E_both − E_slab − E_molecule, which is negative where the molecule binds. It bears on how the crystal takes to air, and on its use as a sensor or a catalyst.

The face is (0 0 −1), on its best cut. It is the upper side of the (001) slab, whose other side differs and isn't searched. It is in a slab of 256 atoms whose surface cell is 11.20 by 11.20 Å at 60.0°, with one molecule in it. The sites are searched in PET-MAD, an open machine-learned potential trained on r²SCAN, with the D3 dispersion correction added. D3 alone treats Co as Cu. In each try the molecule is turned at random, lowered at a random place until it touches, and relaxed together with 16 of the slab's atoms. Those over 4 Å under the top are held. So are the magnetic atoms and their nearest neighbours, out to 1.15 times each one's shortest distance, where PET-OMat had relaxed them, since PET-MAD has no spin. Any binding to them is therefore unsure, in either direction. Water is also started split, as OH and H. A molecule counts as split if its own bonds have changed. After each try the molecule is taken away and the face relaxed again. If that lies over 0.05 eV under the clean face, the molecule has also set off a change of the face, and E_slab is the changed face's energy. A try doesn't count if it gains over 6 eV, if it only swaps an H with the slab, or if the molecule or a piece of it ends over 4.5 Å from the slab.

## The search

PET-MAD returned −1982.5534 eV for the clean slab, and the following for the molecules alone.

| Molecule | Energy (eV) | Bonds (Å) |
| --- | --- | --- |
| H₂O | −15.3019 | O–H 0.96, O–H 0.96 |
| CO₂ | −24.7570 | C–O 1.16, C–O 1.16 |
| CO | −16.0395 | O–C 1.13 |
| NH₃ | −20.7768 | N–H 1.01, N–H 1.01, N–H 1.01 |

### H₂O

The contacts are the shortest distance from each of the molecule's elements to the slab, and name the molecule's atom first. The height is its mean above the face's outermost atom.

| Started | Ended | Energy (eV) | E_slab (eV) | Adsorption energy (eV) | Its bonds (Å) | Closest contacts (Å) | Height (Å) | Face's largest move (Å) | Counts |
| --- | --- | --- | --- | --- | --- | --- | --- | --- | --- |
| whole | whole | −1998.4194 | −1982.5534 | −0.564 | O–H 0.97, O–H 0.97 | H–O 1.88, O–Co 2.16 | 1.79 | 0.06 | yes |
| whole | whole | −1998.4175 | −1982.5534 | −0.562 | O–H 0.97, O–H 0.97 | H–O 1.88, O–Co 2.15 | 1.77 | 0.05 | yes |
| split | whole | −1998.3328 | −1982.5534 | −0.477 | O–H 0.96, O–H 0.97 | H–O 1.95, O–O 2.89 | 2.35 | 0.02 | yes |
| split | whole | −1998.3322 | −1982.5534 | −0.477 | O–H 0.96, O–H 0.97 | H–O 2.26, O–O 3.05 | 2.47 | 0.01 | yes |
| whole | whole | −1998.3102 | −1982.5534 | −0.455 | O–H 0.96, O–H 0.97 | H–O 1.98, O–O 2.90 | 2.38 | 0.02 | yes |
| split | whole | −1998.3084 | −1982.5534 | −0.453 | O–H 0.96, O–H 0.97 | H–O 1.90, O–O 2.80 | 2.34 | 0.05 | yes |
| whole | whole | −1998.3045 | −1982.5534 | −0.449 | O–H 0.96, O–H 0.97 | H–O 1.92, O–O 2.80 | 2.32 | 0.05 | yes |
| whole | whole | −1998.3031 | −1982.5534 | −0.448 | O–H 0.96, O–H 0.97 | H–O 2.01, O–O 2.90 | 2.38 | 0.03 | yes |
| whole | whole | −1998.2998 | −1982.5534 | −0.444 | O–H 0.96, O–H 0.97 | H–O 2.12, O–O 2.92 | 2.40 | 0.05 | yes |
| whole | whole | −1998.2893 | −1982.5534 | −0.434 | O–H 0.96, O–H 0.97 | H–O 2.11, O–O 2.92 | 2.45 | 0.05 | yes |
| split | split | −1997.9293 | −1982.5534 | −0.074 | O–H 0.96 | H–O 1.00, O–Co 1.94 | 1.47 | 0.10 | yes |
| split | split | −1997.1792 | −1982.5534 | 0.676 | O–H 0.96 | H–O 0.97, O–Co 1.90 | 1.43 | 0.13 | yes |
| split | split | −1995.1555 | −1982.5534 | 2.700 | O–H 0.96 | H–Co 1.44, O–Pb 2.14 | 1.92 | 0.22 | yes |
| split | split | −1993.5742 | −1982.5534 | 4.281 | O–H 0.99 | O–O 1.51, H–Pb 1.77 | 1.38 | 0.23 | yes |

### CO₂

| Started | Ended | Energy (eV) | E_slab (eV) | Adsorption energy (eV) | Its bonds (Å) | Closest contacts (Å) | Height (Å) | Face's largest move (Å) | Counts |
| --- | --- | --- | --- | --- | --- | --- | --- | --- | --- |
| whole | whole | −2007.8490 | −1982.5534 | −0.539 | C–O 1.16, C–O 1.16 | C–O 2.87, O–O 3.12 | 2.78 | 0.01 | yes |
| whole | whole | −2007.8452 | −1982.5534 | −0.535 | C–O 1.16, C–O 1.16 | C–O 2.94, O–O 3.04 | 2.78 | 0.02 | yes |
| whole | whole | −2007.8449 | −1982.5534 | −0.534 | C–O 1.16, C–O 1.16 | O–O 2.98, C–O 3.02 | 2.75 | 0.02 | yes |
| whole | whole | −2007.8355 | −1982.5534 | −0.525 | C–O 1.16, C–O 1.16 | O–O 2.96, C–O 3.00 | 2.76 | 0.01 | yes |
| whole | whole | −2007.7938 | −1982.5534 | −0.483 | C–O 1.16, C–O 1.16 | C–O 2.93, O–O 3.17 | 2.94 | 0.02 | yes, though still falling |
| whole | whole | −2007.7623 | −1982.5534 | −0.452 | C–O 1.16, C–O 1.16 | C–O 2.98, O–Co 3.12 | 2.83 | 0.02 | yes |
| whole | whole | −2007.7571 | −1982.5534 | −0.447 | C–O 1.16, C–O 1.16 | C–O 2.97, O–Co 3.04 | 2.81 | 0.02 | yes |

### CO

| Started | Ended | Energy (eV) | E_slab (eV) | Adsorption energy (eV) | Its bonds (Å) | Closest contacts (Å) | Height (Å) | Face's largest move (Å) | Counts |
| --- | --- | --- | --- | --- | --- | --- | --- | --- | --- |
| whole | whole | −1998.9174 | −1982.5534 | −0.324 | O–C 1.13 | C–O 3.01, O–O 3.13 | 2.79 | 0.02 | yes |
| whole | whole | −1998.9170 | −1982.5534 | −0.324 | O–C 1.13 | C–O 2.99, O–O 3.13 | 2.77 | 0.01 | yes |
| whole | whole | −1998.9107 | −1982.5534 | −0.318 | O–C 1.13 | C–O 2.97, O–O 3.08 | 2.77 | 0.01 | yes |
| whole | whole | −1998.9106 | −1982.5534 | −0.318 | O–C 1.13 | C–O 2.99, O–O 3.14 | 2.77 | 0.01 | yes |
| whole | whole | −1998.8346 | −1982.5534 | −0.242 | O–C 1.13 | C–O 2.99, O–O 3.14 | 2.96 | 0.01 | yes, though still falling |
| whole | whole | −1998.8246 | −1982.5534 | −0.232 | O–C 1.13 | C–Co 2.91, O–O 3.62 | 2.95 | 0.01 | yes |
| whole | whole | −1998.8235 | −1982.5534 | −0.231 | O–C 1.13 | C–Co 2.95, O–O 3.56 | 2.93 | 0.02 | yes |

### NH₃

| Started | Ended | Energy (eV) | E_slab (eV) | Adsorption energy (eV) | Its bonds (Å) | Closest contacts (Å) | Height (Å) | Face's largest move (Å) | Counts |
| --- | --- | --- | --- | --- | --- | --- | --- | --- | --- |
| whole | whole | −2004.1830 | −1982.5534 | −0.853 | N–H 1.01, N–H 1.01, N–H 1.01 | N–Co 2.07, H–O 2.16 | 1.94 | 0.04 | yes |
| whole | whole | −2004.1817 | −1982.5534 | −0.851 | N–H 1.01, N–H 1.01, N–H 1.01 | N–Co 2.07, H–O 2.16 | 1.94 | 0.04 | yes |
| whole | whole | −2003.7841 | −1982.5534 | −0.454 | N–H 1.01, N–H 1.01, N–H 1.02 | H–O 2.36, N–Pb 2.89 | 2.67 | 0.07 | yes |
| whole | whole | −2003.7790 | −1982.5534 | −0.449 | N–H 1.01, N–H 1.01, N–H 1.02 | H–O 2.26, N–Pb 2.90 | 2.66 | 0.08 | yes |
| whole | whole | −2003.6646 | −1982.5534 | −0.334 | N–H 1.01, N–H 1.01, N–H 1.01 | H–O 2.31, N–O 3.09 | 2.76 | 0.02 | yes |
| whole | whole | −2003.5684 | −1982.5534 | −0.238 | N–H 1.01, N–H 1.01, N–H 1.01 | H–O 2.38, N–O 3.34 | 2.77 | 0.01 | yes |
| whole | whole | −2003.5146 | −1982.5534 | −0.184 | N–H 1.01, N–H 1.01, N–H 1.01 | H–O 3.04, N–Pb 3.38 | 2.88 | 0.01 | yes |

For the most strongly bound try, NH₃, E = −2004.1830 − (−1982.5534) − (−20.7768) = −0.853 eV. The whole search took 18 minutes on a machine with 60 CPU cores.

## Result

| Molecule | PET-MAD (eV) | Closest contacts (Å) |
| --- | --- | --- |
| NH₃ | −0.85 | N–Co 2.07, H–O 2.16 |
| H₂O | −0.56 | H–O 1.88, O–Co 2.16 |
| CO₂ | −0.54 | C–O 2.87, O–O 3.12 |
| CO | −0.32 | C–O 3.01, O–O 3.13 |
| H₂O, split | −0.07 | H–O 1.00, O–Co 1.94 |

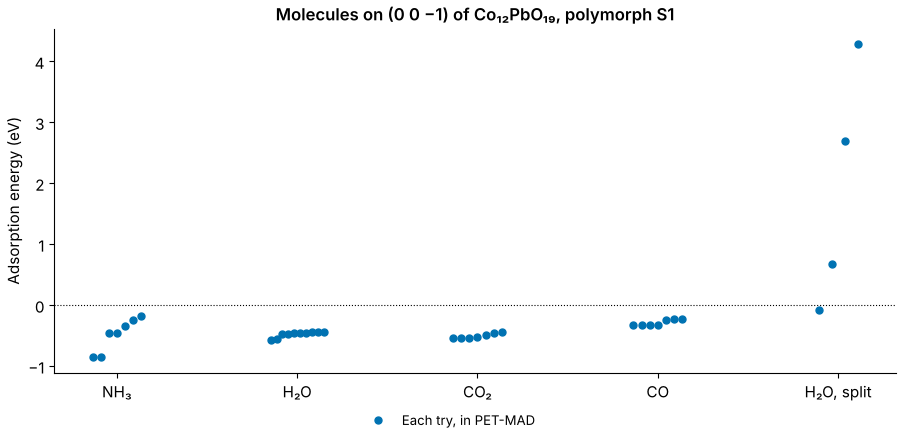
The adsorption energy at the end of each try that counts. Below zero the molecule is bound.

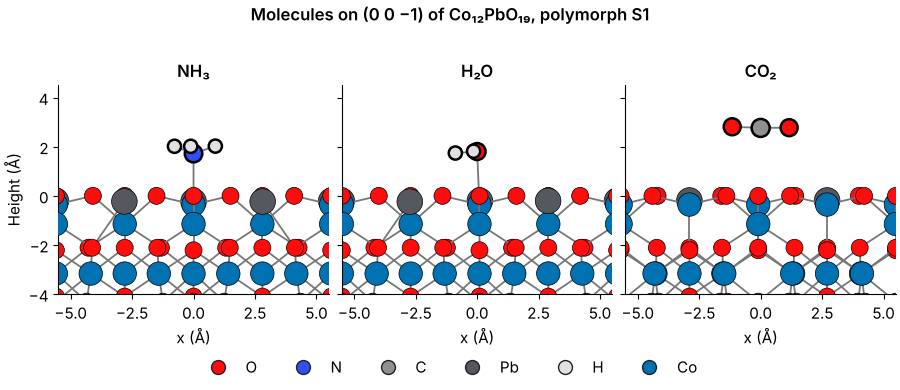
The geometries of the most strongly bound molecules in PET-MAD, seen along y, with a slice of the slab 7.2 Å deep. The molecule's atoms have heavy outlines and are drawn in front, and heights are from the face's outermost atom, which can lie outside the slice.

## Limits

These are static energies at 0 K for one molecule in each cell, with no zero-point energy or entropy. No barrier to splitting was calculated, and a search from random starts can miss the lowest site. Molecules with a spin, such as O₂, were left out, as PET-MAD has none. CO₂ was only started straight, and its lowest try stayed nearly so. Bent and bonded to the face, it might bind far more strongly. Spin–orbit coupling is left out, though it is strong in Pb. No try has a value in DFT, so these have no error bar.

## Warnings and later runs

These are from the report's output for this calculation, and apply here too.

PET-MAD usually overbinds CO₂. On other faces, DFT bound it more weakly in 95% of 257 checks, by a median of 0.15 eV, or 28%.
